# Bound pairs of defects: ZnFeNiI6, polymorph F3

The nominal charges in ZnFeNiI6 are Zn +2, Fe +2, Ni +2 and I -1.

Defects of opposite charge attract, and two antisites that undo each other can sit side by side. So the cheapest neutral exchanges or pairs of vacancies were put in one cell and relaxed, the first on its chosen site and the second on the nearest site of its kind. A vacancy near its own interstitial wasn't tried. Such a pair may heal, but where it doesn't it can be much cheaper than the two apart. Such a cell is neutral, but its dipole still meets its images. That is taken away as for two point charges, of the size that the two have when apart, in the static permittivity, and half of it joins the error bar, taken at their nominal charges if those are larger.

The supercell of 108 atoms, the settings of VASP's r²SCAN+rVV10+U, the formation energy and the crystal's chemical potentials are those of the native point defects. There the perfect cell's energy was −2193.7874 eV, and the band edges gave E_v = 2.486 eV and a gap of 1.62 eV.

## The Fe-on-Ni antisite with the Ni-on-Fe antisite

The two sites are 4.00 Å apart in the perfect crystal. VASP printed this energy after each step of the relaxation, in eV, and then these last iterations.

```
   1 F= -.21936529E+04 E0= -.21936529E+04  d E =-.256011E-14  mag=    72.0000
   1 F= -.21937776E+04 E0= -.21937776E+04  d E =-.219378E+04  mag=    71.9995
   2 F= -.21937971E+04 E0= -.21937971E+04  d E =-.219380E+04  mag=    71.9969
   3 F= -.21938025E+04 E0= -.21938025E+04  d E =-.219380E+04  mag=    71.9980
   4 F= -.21938098E+04 E0= -.21938098E+04  d E =-.219381E+04  mag=    71.9994
   1 F= -.21938133E+04 E0= -.21938133E+04  d E =-.176185E-13  mag=    72.0000

       N       E                     dE             d eps       ncg     rms          rms(c)
...
DAV:   3    -0.219384717587E+04    0.52276E-01   -0.60969E-02  2488   0.548E-01    0.118E+00
DAV:   4    -0.219380955571E+04    0.37620E-01   -0.14751E-01  2200   0.752E-01    0.679E-01
DAV:   5    -0.219381449801E+04   -0.49423E-02   -0.62874E-02  2416   0.398E-01    0.564E-01
DAV:   6    -0.219381369416E+04    0.80385E-03   -0.26267E-03  1992   0.184E-01    0.353E-01
DAV:   7    -0.219381344736E+04    0.24681E-03   -0.18097E-03  2160   0.158E-01    0.266E-01
DAV:   8    -0.219381330347E+04    0.14388E-03   -0.79892E-04  1568   0.145E-01
   1 F= -.21938133E+04 E0= -.21938133E+04  d E =-.176185E-13  mag=    72.0000

  free  energy   TOTEN  =     -2193.81330347 eV
  energy  without entropy=    -2193.81330347  energy(sigma->0) =    -2193.81330347
```

With the other k-point the same atoms gave this.

```
   1 F= -.21938086E+04 E0= -.21938086E+04  d E =-.357123E-13  mag=    72.0000
```

Among the native defects, the two relaxed states gave these values.

| State | E_defect − E_perfect (eV) | Far atoms' constant (V) | E_corr (eV) | E_f against the pure elements, at E_F = 0 (eV) |
|---|---|---|---|---|
| Fe-on-Ni antisite at 0 | −2.620 | 0.000 | 0.000 | −0.32 |
| Ni-on-Fe antisite at 0 | 2.525 | 0.000 | 0.000 | 0.23 |

The pair's cell lies −2193.8133 − (−2193.7874) = −0.026 eV from the perfect one, and its largest force ended at 0.027 eV/Å. The relaxation and the second sampling of k took 342 min of wall time on 16 CPU cores. Far apart the two are cheapest at charges 0 and 0, where they cost (−2.620) + (0.000) + (2.525) + (0.000) = −0.096 eV, counting each one's difference and its correction. Their binding energy is −0.096 − (−0.026) = −0.07 ± 0.05 eV, where a positive value means that they attract. The error bar covers the k-points, the corrections and the three relaxations, and leaves out strain between images and the functional. An exchange adds and removes nothing, so the pair costs −0.03 eV under any conditions.

## The Fe-on-Zn antisite with the Zn-on-Fe antisite

The two sites are 6.71 Å apart in the perfect crystal. VASP printed this energy after each step of the relaxation, in eV, and then these last iterations.

```
   1 F= -.21933101E+04 E0= -.21933101E+04  d E =-.193484E-15  mag=    72.0000
   1 F= -.21933639E+04 E0= -.21933639E+04  d E =-.219336E+04  mag=    72.0000
   2 F= -.21933674E+04 E0= -.21933674E+04  d E =-.219337E+04  mag=    72.0000
   3 F= -.21933707E+04 E0= -.21933707E+04  d E =-.219337E+04  mag=    72.0000
   4 F= -.21933525E+04 E0= -.21933525E+04  d E =-.219335E+04  mag=    72.0000
   5 F= -.21933679E+04 E0= -.21933679E+04  d E =-.219337E+04  mag=    72.0000
   6 F= -.21933513E+04 E0= -.21933513E+04  d E =-.219335E+04  mag=    72.0000
   7 F= -.21933673E+04 E0= -.21933673E+04  d E =-.219337E+04  mag=    72.0000
   8 F= -.21933045E+04 E0= -.21933045E+04  d E =-.219330E+04  mag=    72.0000
   9 F= -.21933732E+04 E0= -.21933732E+04  d E =-.219337E+04  mag=    72.0000
   1 F= -.21933744E+04 E0= -.21933744E+04  d E =-.543940E-14  mag=    72.0000

       N       E                     dE             d eps       ncg     rms          rms(c)
DAV:   1    -0.219337436626E+04   -0.21934E+04   -0.24021E-04  1000   0.684E-02    0.544E-02
DAV:   2    -0.219337437553E+04   -0.92633E-05   -0.11875E-04   992   0.255E-02    0.374E-02
DAV:   3    -0.219337437737E+04   -0.18491E-05   -0.24077E-05   984   0.797E-03
   1 F= -.21933744E+04 E0= -.21933744E+04  d E =-.543940E-14  mag=    72.0000

  free  energy   TOTEN  =     -2193.37437737 eV
  energy  without entropy=    -2193.37437737  energy(sigma->0) =    -2193.37437737
```

Among the native defects, the two relaxed states gave these values.

| State | E_defect − E_perfect (eV) | Far atoms' constant (V) | E_corr (eV) | E_f against the pure elements, at E_F = 0 (eV) |
|---|---|---|---|---|
| Fe-on-Zn antisite at 0 | −3.792 | 0.000 | 0.000 | 0.23 |
| Zn-on-Fe antisite at 0 | 4.109 | 0.000 | 0.000 | 0.09 |

The pair's cell lies −2193.3744 − (−2193.7874) = 0.413 eV from the perfect one, and its largest force ended at 0.060 eV/Å. The relaxation took 450 min of wall time on 16 CPU cores. Far apart the two are cheapest at charges 0 and 0, where they cost (−3.792) + (0.000) + (4.109) + (0.000) = 0.317 eV, counting each one's difference and its correction. Their binding energy is 0.317 − (0.413) = −0.10 ± 0.01 eV, where a positive value means that they attract. The error bar covers the k-points, the corrections and the three relaxations, and leaves out strain between images and the functional. An exchange adds and removes nothing, so the pair costs 0.41 eV under any conditions.

## The Ni-on-Zn antisite with the Zn-on-Ni antisite

The two sites are 6.72 Å apart in the perfect crystal. VASP printed this energy after each step of the relaxation, in eV, and then these last iterations.

```
   1 F= -.21928777E+04 E0= -.21928777E+04  d E =-.295006E-15  mag=    68.0363
   1 F= -.21930272E+04 E0= -.21930272E+04  d E =-.219303E+04  mag=    68.0000
   2 F= -.21930519E+04 E0= -.21930519E+04  d E =-.219305E+04  mag=    67.9999
   3 F= -.21930615E+04 E0= -.21930615E+04  d E =-.219306E+04  mag=    67.9999
   4 F= -.21930674E+04 E0= -.21930674E+04  d E =-.219307E+04  mag=    68.0001
   1 F= -.21930726E+04 E0= -.21930726E+04  d E =-.189516E-20  mag=    68.0000
   1 F= -.21927861E+04 E0= -.21927861E+04  d E =-.141828E-19  mag=    68.0126
   1 F= -.21930837E+04 E0= -.21930837E+04  d E =-.328338E-15  mag=    67.9678

       N       E                     dE             d eps       ncg     rms          rms(c)
...
DAV:  17    -0.219308676507E+04   -0.72769E-02   -0.65048E-02  2456   0.873E-01    0.102E+00
DAV:  18    -0.219308709652E+04   -0.33145E-03   -0.12620E-02  2592   0.527E-01    0.760E-01
DAV:  19    -0.219308627901E+04    0.81751E-03   -0.40711E-03  2288   0.483E-01    0.546E-01
DAV:  20    -0.219308395466E+04    0.23243E-02   -0.68883E-03  2624   0.580E-01    0.341E-01
DAV:  21    -0.219308366575E+04    0.28891E-03   -0.11843E-02  2600   0.311E-01    0.317E-01
DAV:  22    -0.219308368213E+04   -0.16388E-04   -0.19341E-03  2008   0.135E-01
   1 F= -.21930837E+04 E0= -.21930837E+04  d E =-.328338E-15  mag=    67.9678

  free  energy   TOTEN  =     -2193.08368213 eV
  energy  without entropy=    -2193.08368213  energy(sigma->0) =    -2193.08368213
```

With the other k-point the same atoms gave this.

```
   1 F= -.21930747E+04 E0= -.21930747E+04  d E =-.251099E-12  mag=    68.0000
```

Among the native defects, the two relaxed states gave these values.

| State | E_defect − E_perfect (eV) | Far atoms' constant (V) | E_corr (eV) | E_f against the pure elements, at E_F = 0 (eV) |
|---|---|---|---|---|
| Ni-on-Zn antisite at 0 | −0.953 | 0.000 | 0.000 | 0.77 |
| Zn-on-Ni antisite at 0 | 1.498 | 0.000 | 0.000 | −0.23 |

The pair's cell lies −2193.0837 − (−2193.7874) = 0.704 eV from the perfect one, and its largest force ended at 0.042 eV/Å. The relaxation and the second sampling of k took 409 min of wall time on 16 CPU cores. Far apart the two are cheapest at charges 0 and 0, where they cost (−0.953) + (0.000) + (1.498) + (0.000) = 0.545 eV, counting each one's difference and its correction. Their binding energy is 0.545 − (0.704) = −0.16 ± 0.03 eV, where a positive value means that they attract. The error bar covers the k-points, the corrections and the three relaxations, and leaves out strain between images and the functional. An exchange adds and removes nothing, so the pair costs 0.70 eV under any conditions.

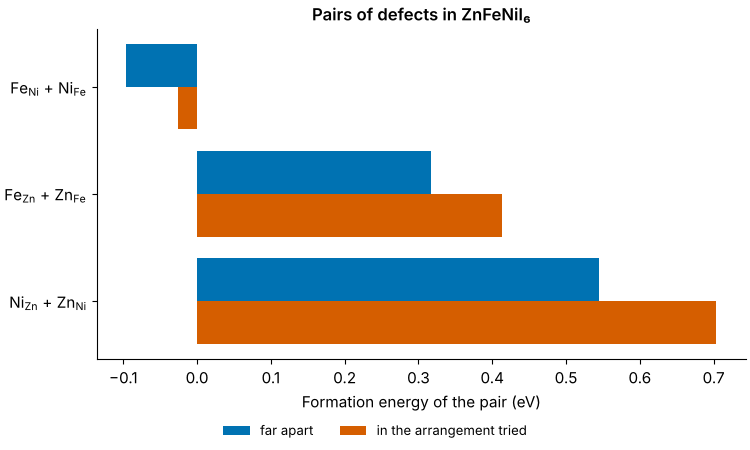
Each neutral pair's formation energy with its two defects far apart, and with the second on the nearest site of its kind to the first one's chosen site, which needn't be the closest pair in the crystal. The difference is their binding energy. A subscript is the site.

One arrangement of each pair was tried: the first defect on its chosen site, and the second on the nearest to that, which needn't be its own best. Another may bind more strongly.
